# Permittivity and Born charges: Ca2Sn5I2O6, polymorph S1

The nominal charges in Ca2Sn5I2O6 are Ca +2, Sn +2, I -1 and O -2.

## The electrons' response

A steady field polarises the electrons while the nuclei stay where they are. Density-functional perturbation theory gives that response, local fields included, here in r²SCAN in our DFT code, starting from a mesh of 4×3×3 k-points. The cell is the one that was relaxed for the vibrations, in r²SCAN+rVV10, and the axes are its Cartesian ones. The gap in this run is 1.98 eV.

It returned the following, as our script lays it out, with the sites numbered from 0 in the order O1, O2, O3, O4, O5, O6, O7, O8, O9, O10, O11, O12, Ca1, Ca2, Ca3, Ca4, Sn1, Sn2, Sn3, Sn4, Sn5, Sn6, Sn7, Sn8, Sn9, Sn10, I1, I2, I3, I4.

```
  ε∞ (high-frequency dielectric tensor):
        5.877019    -0.202899    -0.287786
       -0.202899     4.678750     0.207214
       -0.287786     0.207214     5.077417
  Born effective charges Z* (e; rows j = field, columns β = displacement):
    site 0:
         -2.739284     0.427781    -0.332040
          0.086258    -3.169002     0.039781
         -0.563121     0.024935    -1.756266
    site 1:
         -2.800727     0.705227     1.044193
          0.671371    -1.770897    -0.318925
          0.882394     0.055710    -2.666513
    site 2:
         -2.307457    -0.933163    -0.697193
         -0.833295    -2.513778    -0.519678
         -0.519006    -0.286766    -2.386338
    site 3:
         -2.100562     0.225500     1.329941
          0.226678    -1.203609    -0.057980
          0.764127     0.174673    -4.147998
    site 4:
         -2.800727     0.705227     1.044193
          0.671371    -1.770897    -0.318925
          0.882394     0.055710    -2.666513
    site 5:
         -2.307457    -0.933163    -0.697193
         -0.833295    -2.513778    -0.519678
         -0.519006    -0.286766    -2.386338
    site 6:
         -2.100562     0.225500     1.329941
          0.226678    -1.203609    -0.057980
          0.764127     0.174673    -4.147998
    site 7:
         -2.897303     0.050813     0.263064
         -0.054733    -2.574209     0.143259
          0.103678     0.398365    -1.834205
    site 8:
         -1.980232     0.076724     0.072978
          0.010946    -3.728470     0.186430
          0.437715     0.381563    -1.246374
    site 9:
         -2.739284     0.427781    -0.332040
          0.086258    -3.169002     0.039781
         -0.563121     0.024935    -1.756266
    site 10:
         -2.897303     0.050813     0.263064
         -0.054733    -2.574209     0.143259
          0.103678     0.398365    -1.834205
    site 11:
         -1.980232     0.076724     0.072978
          0.010946    -3.728470     0.186430
          0.437715     0.381563    -1.246374
    site 12:
          2.935215    -0.045394    -0.088770
          0.042871     2.174437     0.031661
          0.221969    -0.134072     2.246555
    site 13:
          1.981036     0.055461    -0.185524
          0.032818     2.291162     0.103942
         -0.355621     0.522190     2.875335
    site 14:
          2.935215    -0.045394    -0.088770
          0.042871     2.174437     0.031661
          0.221969    -0.134072     2.246555
    site 15:
          2.933940     0.425318     0.295653
          0.131337     1.962512    -0.192600
          0.045550    -0.215118     2.789296
    site 16:
          2.453949     0.432610     0.059113
          0.068558     3.152385     0.152671
         -0.156468     0.011802     2.356945
    site 17:
          2.354109     0.044100    -0.317379
         -0.094297     2.619796     0.067345
          0.062338     0.304729     2.579466
    site 18:
          2.301363    -0.370926    -0.538034
         -0.145627     2.487640     0.004012
         -0.294047    -0.432312     2.163148
    site 19:
          4.013489    -0.576150    -0.772408
         -0.054804     2.503914     0.352336
         -0.798040     0.359992     2.363401
    site 20:
          2.313716    -0.044828    -0.145563
         -0.242519     2.288216     0.111230
         -0.112813    -0.446862     2.587448
    site 21:
          2.301363    -0.370926    -0.538034
         -0.145627     2.487640     0.004012
         -0.294047    -0.432312     2.163148
    site 22:
          4.013489    -0.576150    -0.772408
         -0.054804     2.503914     0.352336
         -0.798040     0.359992     2.363401
    site 23:
          2.453949     0.432610     0.059113
          0.068558     3.152385     0.152671
         -0.156468     0.011802     2.356945
    site 24:
          2.313716    -0.044828    -0.145563
         -0.242519     2.288216     0.111230
         -0.112813    -0.446862     2.587448
    site 25:
          2.354109     0.044100    -0.317379
         -0.094297     2.619796     0.067345
          0.062338     0.304729     2.579466
    site 26:
         -0.903937    -0.060462    -0.101657
         -0.013585    -0.998804    -0.239793
         -0.054728    -0.618536    -1.962015
    site 27:
         -3.099828    -0.172222     0.168692
          0.250100    -1.394456     0.091978
          0.181038     0.053243    -1.129569
    site 28:
         -3.099828    -0.172222     0.168692
          0.250100    -1.394456     0.091978
          0.181038     0.053243    -1.129569
    site 29:
         -0.903937    -0.060462    -0.101657
         -0.013585    -0.998804    -0.239793
         -0.054728    -0.618536    -1.962015
  Z* charge neutrality: 0.00822793 e pre-enforcement
  ε∞ is read to err by 0.012209, Z* by 0.011323 e
```

This build chooses its own k-points for the field. Its relative estimates, times the values, put the error of ε∞ at 0.0122 and that of the charges at 0.0113 e.

The principal values of the electronic permittivity ε∞ are 4.586, 5.028 and 6.020, with a mean of 5.211. Their square roots, 2.141, 2.242 and 2.453, are the refractive indices well below the gap and above the vibrations.

## Born charges

A Born charge Z*(αβ) is the dipole along α that appears for each Å that the atom moves along β, which is also the force along β in a field along α. The charges have to sum to zero over the cell. Our DFT code's raw ones missed that by 0.0082 e, which it took off itself. The printed tensors come to the following in e, for one atom of each site:

| Site | Atoms | Mean | Principal values of the symmetric part |
| --- | --- | --- | --- |
| O1 | 2 | -2.555 | -3.32 -2.76 -1.58 |
| O2 | 2 | -2.413 | -3.87 -2.05 -1.32 |
| O3 | 2 | -2.403 | -3.69 -2.05 -1.47 |
| O4 | 2 | -2.484 | -4.59 -1.76 -1.11 |
| O8 | 2 | -2.435 | -2.94 -2.65 -1.72 |
| O9 | 2 | -2.318 | -3.76 -2.06 -1.14 |
| Ca1 | 2 | 2.452 | 2.15 2.27 2.94 |
| Ca2 | 1 | 2.383 | 1.86 2.23 3.06 |
| Ca4 | 1 | 2.562 | 1.83 2.79 3.06 |
| Sn1 | 2 | 2.654 | 2.29 2.43 3.24 |
| Sn2 | 2 | 2.518 | 2.28 2.46 2.81 |
| Sn3 | 2 | 2.317 | 1.68 2.58 2.69 |
| Sn4 | 2 | 2.960 | 1.95 2.50 4.42 |
| Sn5 | 2 | 2.396 | 2.07 2.44 2.67 |
| I1 | 2 | -1.288 | -2.13 -0.90 -0.83 |
| I2 | 2 | -1.875 | -3.12 -1.41 -1.09 |

The mean Born charges are -2.43 on O (nominally -2), +2.46 on Ca (nominally +2), +2.57 on Sn (nominally +2) and -1.58 on I (nominally -1). A Born charge differs from the ion's own charge because electrons shift along the bonds as their lengths change. The nominal charges are only those assumed for the formula, and needn't be the ions' own.

## The lattice's part

In a slow field the ions move too, along the modes that were calculated for the vibrations at Γ. A mode with the mass-weighted eigenvector e has the dipole p(α) = Σ Z*(αβ) e(β)/√m, summed over the atoms, and adds 4π(e²/4πε₀) p(α) p(β)/(V ω²) to the permittivity, where e²/4πε₀ = 14.400 eV Å.

For the mode that adds most, at 57 cm⁻¹ (Au), |p|² is 0.39647 e²/amu, ω² is 0.01193 eV/Å²/amu and V is 702.15 Å³. So it adds 4π × 14.400 × 0.39647/(702.15 × 0.01193) = 8.566 to the trace, or 2.855 to the mean. All the real modes that carry a dipole follow.

| cm⁻¹ | Symmetry | Dipole p (e/√amu) | Δε xx | yy | zz | yz | xz | xy | Mean |
| --- | --- | --- | --- | --- | --- | --- | --- | --- | --- |
| 31.9 | Au | 0.0720 -0.0377 -0.0168 | 0.357 | 0.098 | 0.019 | 0.044 | -0.083 | -0.187 | 0.158 |
| 40.3 | Au | -0.0872 -0.0534 -0.1544 | 0.328 | 0.123 | 1.028 | 0.356 | 0.581 | 0.201 | 0.493 |
| 52.4 | Au | -0.1495 -0.0050 0.0511 | 0.571 | 0.001 | 0.067 | -0.006 | -0.195 | 0.019 | 0.213 |
| 54.8 | Au | 0.0653 0.0718 -0.0404 | 0.099 | 0.120 | 0.038 | -0.068 | -0.061 | 0.109 | 0.086 |
| 57.0 | Au | 0.6023 -0.0913 -0.1594 | 7.838 | 0.180 | 0.549 | 0.314 | -2.074 | -1.188 | 2.855 |
| 65.0 | Au | 0.0289 0.1605 -0.0006 | 0.014 | 0.427 | 0.000 | -0.002 | 0.000 | 0.077 | 0.147 |
| 66.5 | Au | -0.2171 0.0173 0.0760 | 0.747 | 0.005 | 0.092 | 0.021 | -0.262 | -0.060 | 0.281 |
| 68.0 | Au | -0.1205 -0.0533 -0.0804 | 0.220 | 0.043 | 0.098 | 0.065 | 0.147 | 0.097 | 0.120 |
| 79.6 | Au | 0.0100 -0.0844 -0.0193 | 0.001 | 0.079 | 0.004 | 0.018 | -0.002 | -0.009 | 0.028 |
| 86.9 | Au | -0.0721 0.0669 0.1008 | 0.048 | 0.042 | 0.094 | 0.063 | -0.067 | -0.045 | 0.061 |
| 91.8 | Au | 0.1710 -0.0284 -0.1026 | 0.243 | 0.007 | 0.088 | 0.024 | -0.146 | -0.040 | 0.112 |
| 92.6 | Au | 0.0016 0.0751 -0.0617 | 0.000 | 0.046 | 0.031 | -0.038 | -0.001 | 0.001 | 0.026 |
| 102.4 | Au | 0.0597 0.0457 0.0604 | 0.024 | 0.014 | 0.024 | 0.018 | 0.024 | 0.018 | 0.021 |
| 112.3 | Au | -0.0403 0.0474 0.3720 | 0.009 | 0.012 | 0.769 | 0.098 | -0.083 | -0.011 | 0.264 |
| 119.8 | Au | 0.0560 -0.0744 -0.0431 | 0.015 | 0.027 | 0.009 | 0.016 | -0.012 | -0.020 | 0.017 |
| 123.5 | Au | -0.2050 -0.1083 -0.1360 | 0.193 | 0.054 | 0.085 | 0.068 | 0.128 | 0.102 | 0.111 |
| 143.4 | Au | 0.1007 -0.0863 -0.1933 | 0.035 | 0.025 | 0.127 | 0.057 | -0.066 | -0.030 | 0.062 |
| 151.9 | Au | -0.1449 -0.0233 -0.0840 | 0.064 | 0.002 | 0.021 | 0.006 | 0.037 | 0.010 | 0.029 |
| 168.0 | Au | 0.3295 0.0553 -0.0067 | 0.269 | 0.008 | 0.000 | -0.001 | -0.006 | 0.045 | 0.092 |
| 171.3 | Au | 0.0846 0.2119 0.0307 | 0.017 | 0.107 | 0.002 | 0.016 | 0.006 | 0.043 | 0.042 |
| 180.6 | Au | 0.2701 -0.1151 0.0969 | 0.157 | 0.028 | 0.020 | -0.024 | 0.056 | -0.067 | 0.068 |
| 192.8 | Au | -0.0074 -0.2452 -0.2138 | 0.000 | 0.113 | 0.086 | 0.099 | 0.003 | 0.003 | 0.067 |
| 196.1 | Au | 0.0165 0.2584 0.0301 | 0.000 | 0.122 | 0.002 | 0.014 | 0.001 | 0.008 | 0.041 |
| 217.1 | Au | -0.1891 -0.3077 -0.1386 | 0.053 | 0.141 | 0.029 | 0.063 | 0.039 | 0.087 | 0.074 |
| 224.7 | Au | -0.1070 -0.2247 0.1463 | 0.016 | 0.070 | 0.030 | -0.046 | -0.022 | 0.033 | 0.039 |
| 242.2 | Au | -0.1345 0.0845 0.4856 | 0.022 | 0.009 | 0.282 | 0.049 | -0.078 | -0.014 | 0.104 |
| 253.2 | Au | 0.2304 -0.0815 -0.2312 | 0.058 | 0.007 | 0.058 | 0.021 | -0.058 | -0.021 | 0.041 |
| 268.7 | Au | 0.1366 -0.0461 -0.1539 | 0.018 | 0.002 | 0.023 | 0.007 | -0.020 | -0.006 | 0.014 |
| 284.9 | Au | -0.3676 0.1462 -0.0932 | 0.117 | 0.018 | 0.007 | -0.012 | 0.030 | -0.046 | 0.048 |
| 297.1 | Au | -0.4758 -0.1965 -0.3139 | 0.180 | 0.031 | 0.078 | 0.049 | 0.119 | 0.074 | 0.096 |
| 312.0 | Au | -0.7696 0.0727 0.3891 | 0.426 | 0.004 | 0.109 | 0.020 | -0.216 | -0.040 | 0.180 |
| 322.0 | Au | -0.1908 0.2932 0.1253 | 0.025 | 0.058 | 0.011 | 0.025 | -0.016 | -0.038 | 0.031 |
| 353.9 | Au | -1.1480 0.4916 0.2873 | 0.738 | 0.135 | 0.046 | 0.079 | -0.185 | -0.316 | 0.306 |
| 356.7 | Au | -0.8931 0.2967 0.2288 | 0.439 | 0.048 | 0.029 | 0.037 | -0.113 | -0.146 | 0.172 |
| 372.4 | Au | 0.1176 -0.3137 0.1769 | 0.007 | 0.050 | 0.016 | -0.028 | 0.011 | -0.019 | 0.024 |
| 388.9 | Au | 0.3161 0.2486 0.1891 | 0.046 | 0.029 | 0.017 | 0.022 | 0.028 | 0.036 | 0.031 |
| 406.3 | Au | -1.2562 -0.4153 -0.5503 | 0.670 | 0.073 | 0.129 | 0.097 | 0.293 | 0.221 | 0.291 |
| 415.7 | Au | 0.3491 0.5093 -0.6284 | 0.049 | 0.105 | 0.160 | -0.130 | -0.089 | 0.072 | 0.105 |
| 435.7 | Au | 0.3290 0.0970 0.7217 | 0.040 | 0.003 | 0.192 | 0.026 | 0.088 | 0.012 | 0.079 |
| 455.5 | Au | -0.2768 0.9066 -0.2233 | 0.026 | 0.278 | 0.017 | -0.068 | 0.021 | -0.085 | 0.107 |
| 501.0 | Au | 0.1563 -0.8793 -0.9896 | 0.007 | 0.216 | 0.273 | 0.243 | -0.043 | -0.038 | 0.165 |
| 505.1 | Au | -0.2427 -1.7223 0.2540 | 0.016 | 0.815 | 0.018 | -0.120 | -0.017 | 0.115 | 0.283 |
| 556.1 | Au | -0.4564 0.5513 -0.5783 | 0.047 | 0.069 | 0.076 | -0.072 | 0.060 | -0.057 | 0.064 |
| 567.5 | Au | -0.4795 -0.3101 1.0280 | 0.050 | 0.021 | 0.230 | -0.069 | -0.107 | 0.032 | 0.100 |
| 706.4 | Au | 0.6126 -0.0291 -1.2058 | 0.053 | 0.000 | 0.204 | 0.005 | -0.104 | -0.003 | 0.086 |

With ε∞, the static permittivity is:

```
20.229  -1.270  -2.744
-1.270   8.542   1.562
-2.744   1.562  10.366
```

Its principal values are 7.64, 10.35 and 21.15, with a mean of 13.05, of which the lattice gives 60%. It is the value at fixed cell shape, harmonic and at 0 K.

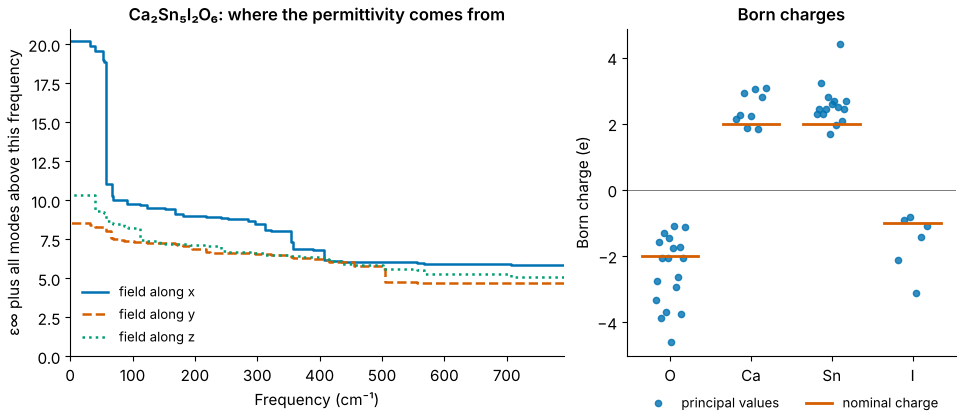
Left: the diagonal entries of the permittivity of polymorph S1 of Ca2Sn5I2O6, as ε∞ plus what each real polar mode adds, summed from the highest mode down, so that they reach the static values at zero frequency. Right: the three principal values of the Born charge of each site, by element.

## Longitudinal modes

A long longitudinal wave of polarisation carries its own field, which stiffens it. For a wave along the unit vector q, the dynamical matrix gains 4π(e²/4πε₀) (q·p)(q·p)′/(V q·ε∞·q) between any two polar modes. The table has the polar modes' frequencies in cm⁻¹, in order, without that field and for waves along each axis. A row needn't be one mode throughout, since the field mixes them.

| No field | q along x | q along y | q along z |
| --- | --- | --- | --- |
| 31.9 | 32.2 | 32.1 | 31.9 |
| 40.3 | 40.5 | 40.6 | 42.2 |
| 52.4 | 52.6 | 52.4 | 52.5 |
| 54.8 | 54.9 | 55.1 | 54.9 |
| 57.0 | 64.7 | 57.5 | 58.8 |
| 65.0 | 65.1 | 66.4 | 65.0 |
| 66.5 | 67.7 | 66.8 | 66.8 |
| 68.0 | 79.1 | 68.4 | 68.6 |
| 79.6 | 79.7 | 80.1 | 79.6 |
| 86.9 | 87.3 | 87.2 | 87.3 |
| 91.8 | 92.6 | 91.8 | 92.1 |
| 92.6 | 94.2 | 92.9 | 92.8 |
| 102.4 | 102.6 | 102.5 | 102.5 |
| 112.3 | 112.3 | 112.4 | 117.4 |
| 119.8 | 119.9 | 120.0 | 120.0 |
| 123.5 | 125.1 | 124.0 | 124.8 |
| 143.4 | 143.7 | 143.7 | 144.9 |
| 151.9 | 152.4 | 151.9 | 152.2 |
| 168.0 | 170.1 | 168.1 | 168.0 |
| 171.3 | 171.7 | 172.4 | 171.4 |
| 180.6 | 182.5 | 180.9 | 180.8 |
| 192.8 | 192.8 | 193.7 | 193.9 |
| 196.1 | 196.1 | 198.2 | 196.2 |
| 217.1 | 217.7 | 219.1 | 217.4 |
| 224.7 | 224.9 | 226.4 | 225.1 |
| 242.2 | 242.4 | 242.3 | 246.4 |
| 253.2 | 253.8 | 253.3 | 254.7 |
| 268.7 | 268.9 | 268.8 | 269.3 |
| 284.9 | 286.0 | 285.2 | 285.0 |
| 297.1 | 298.8 | 297.7 | 298.6 |
| 312.0 | 317.4 | 312.1 | 314.7 |
| 322.0 | 322.5 | 323.1 | 322.3 |
| 353.9 | 355.6 | 355.4 | 354.7 |
| 356.7 | 372.0 | 358.9 | 357.7 |
| 372.4 | 376.0 | 373.7 | 372.8 |
| 388.9 | 390.0 | 389.5 | 389.2 |
| 406.3 | 414.9 | 407.7 | 408.4 |
| 415.7 | 432.6 | 418.6 | 420.3 |
| 435.7 | 448.4 | 435.8 | 443.5 |
| 455.5 | 462.1 | 461.8 | 456.4 |
| 501.0 | 501.4 | 501.8 | 504.8 |
| 505.1 | 506.6 | 546.9 | 513.8 |
| 556.1 | 558.6 | 565.1 | 558.1 |
| 567.5 | 572.1 | 587.4 | 586.3 |
| 706.4 | 710.4 | 706.4 | 724.6 |

The Lyddane–Sachs–Teller relation checks the bookkeeping: the product of the squared frequencies with the field, over that without it, has to equal ε(0)/ε∞ along q. Along x the product is 3.442, and 20.229/5.877 = 3.442. Along y the product is 1.826, and 8.542/4.679 = 1.826. Along z the product is 2.042, and 10.366/5.077 = 2.042.

Over all directions the highest polar vibration reaches 728 cm⁻¹, against 706 without the field.

## Error bars

The mean of ε∞ is 5.21 ± 0.02. Worked out again, it changes by 0.012 with ε∞ raised by the program's estimate of its error.

The mean static permittivity is 13.05 ± 0.08. Worked out again, it changes by 0.061 with every frequency raised by 0.31%, as the tests moved the first frozen mode, with its noise added in quadrature; by 0.043 with the Born charges raised by the program's estimate of their error; by 0.012 with ε∞ raised by the program's estimate of its error. In quadrature those give 0.075.

The error bars are numerical, and rounded up. They leave out the functional's own error, which is usually the larger, and all effects of temperature.

```
Our DFT code, r²SCAN, ε∞ and the Born charges: 30 atoms (P-1 at rest), 4×3×3 k-points, 500 eV, 6 s on one NVIDIA H100 GPU
```

## Limits

The static value is harmonic, at 0 K and fixed cell shape, and leaves out any conduction by ions or electrons. The gap in r²SCAN is 1.98 eV. Such functionals usually make gaps too narrow, which makes ε∞ too high.
